# Adsorption of small molecules: Ta4Se3O19, polymorph S1

The nominal charges in Ta4Se3O19 are Ta +5, Se +6 and O -2.

## Set-up

The slabs are cut from polymorph S1, as DFT relaxed it. Its indices are those of the surface energies.

The adsorption energy is E = E_both − E_slab − E_molecule, which is negative where the molecule binds. It bears on how the crystal takes to air, and on its use as a sensor or a catalyst.

The face is (011), on its best cut. It is the upper side of the (011) slab, whose other side differs and isn't searched. It is in a slab of 78 atoms whose surface cell is 7.09 by 9.33 Å at 71.2°, with one molecule in it. The sites are searched in PET-MAD, an open machine-learned potential trained on r²SCAN, with the D3 dispersion correction added. In each try the molecule is turned at random, lowered at a random place until it touches, and relaxed together with 15 of the slab's atoms. Those over 4 Å under the top are held. So are the magnetic atoms and their nearest neighbours, out to 1.15 times each one's shortest distance, where PET-OMat had relaxed them, since PET-MAD has no spin. Any binding to them is therefore unsure, in either direction. Water is also started split, as OH and H. A molecule counts as split if its own bonds have changed. After each try the molecule is taken away and the face relaxed again. If that lies over 0.05 eV under the clean face, the molecule has also set off a change of the face, and E_slab is the changed face's energy. A try doesn't count if it gains over 6 eV, if it only swaps an H with the slab, or if the molecule or a piece of it ends over 4.5 Å from the slab.

## The search

PET-MAD returned −624.7536 eV for the clean slab, and the following for the molecules alone.

| Molecule | Energy (eV) | Bonds (Å) |
| --- | --- | --- |
| H₂O | −15.3019 | O–H 0.96, O–H 0.96 |
| CO₂ | −24.7570 | C–O 1.16, C–O 1.16 |
| CO | −16.0395 | O–C 1.13 |
| NH₃ | −20.7768 | N–H 1.01, N–H 1.01, N–H 1.01 |

### H₂O

The contacts are the shortest distance from each of the molecule's elements to the slab, and name the molecule's atom first. The height is its mean above the face's outermost atom.

| Started | Ended | Energy (eV) | E_slab (eV) | Adsorption energy (eV) | Its bonds (Å) | Closest contacts (Å) | Height (Å) | Face's largest move (Å) | Counts |
| --- | --- | --- | --- | --- | --- | --- | --- | --- | --- |
| split | split | −641.1809 | −624.7536 | −1.125 | O–H 0.99 | H–O 0.96, O–O 1.50 | −0.76 | 0.19 | yes |
| split | split | −641.0970 | −624.7536 | −1.042 | O–H 0.98 | H–O 0.96, O–O 1.56 | −0.46 | 0.20 | yes |
| split | split | −641.0571 | −624.7536 | −1.002 | O–H 0.97 | H–O 0.97, O–O 1.69 | −0.17 | 0.15 | yes |
| whole | whole | −640.9032 | −624.7536 | −0.848 | O–H 0.96, O–H 0.97 | O–Ta 2.33, H–O 2.35 | −0.30 | 0.21 | yes |
| whole | whole | −640.8964 | −624.7536 | −0.841 | O–H 0.96, O–H 0.97 | O–Ta 2.31, H–O 2.42 | −0.28 | 0.20 | yes |
| whole | whole | −640.8906 | −624.7536 | −0.835 | O–H 0.97, O–H 1.01 | H–O 1.58, O–O 2.19 | −0.37 | 0.11 | yes |
| whole | whole | −640.7933 | −624.7536 | −0.738 | O–H 0.96, O–H 1.02 | H–O 1.54, O–O 2.24 | −0.03 | 0.10 | yes |
| whole | whole | −640.7697 | −624.7536 | −0.714 | O–H 0.97, O–H 0.98 | H–O 1.88, O–O 2.32 | −0.34 | 0.16 | yes |
| whole | whole | −640.6681 | −624.7536 | −0.613 | O–H 0.96, O–H 0.99 | H–O 1.78, O–O 2.34 | 0.27 | 0.18 | yes |
| whole | whole | −640.6676 | −624.7536 | −0.612 | O–H 0.96, O–H 0.99 | H–O 1.78, O–O 2.36 | 0.24 | 0.18 | yes |
| whole | whole | −640.6562 | −624.7536 | −0.601 | O–H 0.97, O–H 0.98 | H–O 2.04, O–O 2.20 | 0.05 | 0.12 | yes |
| whole | whole | −640.6558 | −624.7536 | −0.600 | O–H 0.97, O–H 0.98 | H–O 2.05, O–O 2.20 | 0.06 | 0.11 | yes |
| split | split | −640.6455 | −624.7536 | −0.590 | O–H 0.96 | H–O 0.98, O–Ta 2.13 | −1.02 | 0.31 | yes |
| split | split | −640.5660 | −624.7536 | −0.511 | O–H 0.96 | H–O 0.98, O–Ta 2.08 | −1.35 | 0.40 | yes |
| whole | whole | −640.5375 | −624.7536 | −0.482 | O–H 0.96, O–H 0.98 | H–O 1.74, O–O 2.70 | 1.22 | 0.05 | yes |
| whole | whole | −640.5193 | −624.7536 | −0.464 | O–H 0.96, O–H 0.98 | H–O 1.76, O–O 2.73 | 1.26 | 0.04 | yes |
| whole | whole | −640.4314 | −624.7536 | −0.376 | O–H 0.96, O–H 0.97 | H–O 1.86, O–O 2.83 | 1.02 | 0.05 | yes |
| split | split | −640.4125 | −624.7536 | −0.357 | O–H 0.96 | H–O 0.98, O–Ta 2.02 | −1.09 | 0.99 | yes |
| whole | whole | −640.2768 | −624.7536 | −0.221 | O–H 0.96, O–H 0.96 | H–O 2.55, O–O 3.11 | 2.72 | 0.02 | yes |
| whole | whole | −640.2760 | −624.7536 | −0.220 | O–H 0.96, O–H 0.96 | O–Se 2.96, H–O 3.09 | 1.62 | 0.04 | yes |
| split | split | −640.0004 | −624.7536 | 0.055 | O–H 0.97 | H–O 0.96, O–Se 1.93 | 0.45 | 0.73 | yes |
| split | split | −639.9376 | −624.7536 | 0.118 | none | H–O 0.98, O–Se 1.60 | −0.92 | 0.39 | yes |
| split | split | −639.6601 | −624.7536 | 0.395 | O–H 0.97 | H–O 0.99, O–O 1.42 | −0.49 | 0.75 | yes |
| split | split | −639.5556 | −624.7536 | 0.500 | O–H 0.97 | H–O 0.98, O–O 1.55 | 0.43 | 0.23 | yes |
| split | split | −639.4777 | −624.7536 | 0.578 | O–H 0.97 | H–O 1.00, O–O 1.44 | −0.94 | 0.76 | yes |
| split | split | −639.2862 | −624.7536 | 0.769 | O–H 0.98 | H–O 0.97, O–O 1.47 | −0.12 | 0.73 | yes |
| split | split | −639.1165 | −624.7536 | 0.939 | O–H 0.97 | H–O 0.99, O–Se 1.73 | 0.09 | 0.31 | yes |
| split | split | −638.1397 | −624.7536 | 1.916 | O–H 1.01 | H–O 0.99, O–O 1.44 | −0.64 | 0.36 | yes |

### CO₂

| Started | Ended | Energy (eV) | E_slab (eV) | Adsorption energy (eV) | Its bonds (Å) | Closest contacts (Å) | Height (Å) | Face's largest move (Å) | Counts |
| --- | --- | --- | --- | --- | --- | --- | --- | --- | --- |
| whole | whole | −649.9456 | −624.7536 | −0.435 | C–O 1.16, C–O 1.16 | O–O 2.65, C–O 2.70 | 0.60 | 0.03 | yes |
| whole | whole | −649.9406 | −624.7536 | −0.430 | C–O 1.16, C–O 1.16 | C–O 2.67, O–O 2.73 | 0.74 | 0.04 | yes |
| whole | whole | −649.9402 | −624.7536 | −0.430 | C–O 1.15, C–O 1.16 | O–O 2.62, C–O 2.86 | 0.77 | 0.10 | yes |
| whole | whole | −649.9392 | −624.7536 | −0.429 | C–O 1.15, C–O 1.16 | O–O 2.65, C–O 2.88 | 0.79 | 0.10 | yes |
| whole | whole | −649.9127 | −624.7536 | −0.402 | C–O 1.16, C–O 1.16 | C–O 2.79, O–O 3.01 | 1.27 | 0.03 | yes |
| whole | whole | −649.9087 | −624.7536 | −0.398 | C–O 1.16, C–O 1.16 | C–O 2.69, O–O 2.96 | 0.76 | 0.04 | yes |
| whole | whole | −649.8768 | −624.7536 | −0.366 | C–O 1.16, C–O 1.16 | C–O 2.77, O–O 2.98 | 1.49 | 0.04 | yes, though still falling |
| whole | whole | −649.8608 | −624.7536 | −0.350 | C–O 1.16, C–O 1.16 | O–O 2.68, C–O 2.86 | 0.50 | 0.03 | yes |
| whole | whole | −649.8259 | −624.7536 | −0.315 | C–O 1.16, C–O 1.16 | C–O 2.91, O–Se 3.11 | 1.54 | 0.04 | yes |
| whole | whole | −649.8174 | −624.7536 | −0.307 | C–O 1.16, C–O 1.16 | O–O 2.63, C–O 3.15 | 1.00 | 0.04 | yes |
| whole | whole | −649.8009 | −624.7536 | −0.290 | C–O 1.16, C–O 1.16 | O–O 2.87, C–O 3.32 | 1.97 | 0.06 | yes |
| whole | whole | −649.7536 | −624.7536 | −0.243 | C–O 1.16, C–O 1.16 | C–O 2.93, O–O 3.06 | 1.08 | 0.02 | yes |
| whole | whole | −649.7520 | −624.7536 | −0.241 | C–O 1.16, C–O 1.16 | O–O 3.02, C–O 3.04 | 3.02 | 0.02 | yes |
| whole | whole | −649.7455 | −624.7536 | −0.235 | C–O 1.16, C–O 1.16 | O–O 3.12, C–Se 3.35 | 1.98 | 0.03 | yes |

### CO

| Started | Ended | Energy (eV) | E_slab (eV) | Adsorption energy (eV) | Its bonds (Å) | Closest contacts (Å) | Height (Å) | Face's largest move (Å) | Counts |
| --- | --- | --- | --- | --- | --- | --- | --- | --- | --- |
| whole | whole | −641.2101 | −624.7536 | −0.417 | O–C 1.12 | C–O 2.42, O–O 2.75 | 0.25 | 0.14 | yes |
| whole | whole | −641.0414 | −624.7536 | −0.248 | O–C 1.13 | C–O 2.96, O–O 3.24 | 1.40 | 0.03 | yes |
| whole | whole | −641.0335 | −624.7536 | −0.240 | O–C 1.13 | O–O 2.84, C–O 2.90 | 0.65 | 0.01 | yes |
| whole | whole | −641.0321 | −624.7536 | −0.239 | O–C 1.13 | C–O 2.85, O–O 2.98 | 0.90 | 0.03 | yes |
| whole | whole | −641.0195 | −624.7536 | −0.227 | O–C 1.13 | C–O 2.88, O–O 3.17 | 1.58 | 0.02 | yes |
| whole | whole | −640.9964 | −624.7536 | −0.203 | O–C 1.13 | O–O 2.80, C–O 2.91 | 0.75 | 0.02 | yes |
| whole | whole | −640.9952 | −624.7536 | −0.202 | O–C 1.13 | C–O 3.08, O–O 3.20 | 1.34 | 0.03 | yes |
| whole | whole | −640.9933 | −624.7536 | −0.200 | O–C 1.12 | O–O 2.84, C–O 3.17 | 0.79 | 0.02 | yes |
| whole | whole | −640.9762 | −624.7536 | −0.183 | O–C 1.13 | C–O 3.11, O–O 3.18 | 1.69 | 0.02 | yes |
| whole | whole | −640.9553 | −624.7536 | −0.162 | O–C 1.13 | O–O 3.20, C–O 3.34 | 1.78 | 0.03 | yes |
| whole | whole | −640.9475 | −624.7536 | −0.154 | O–C 1.13 | O–O 2.99, C–O 3.11 | 1.42 | 0.02 | yes |
| whole | whole | −640.9200 | −624.7536 | −0.127 | O–C 1.12 | C–Se 3.68, O–O 4.17 | 2.49 | 0.02 | yes |
| whole | whole | −640.9035 | −624.7536 | −0.110 | O–C 1.12 | O–Se 3.34, C–O 3.39 | 1.99 | 0.02 | yes |
| whole | whole | −640.8709 | −624.7536 | −0.078 | O–C 1.13 | C–O 2.81, O–O 3.00 | 2.83 | 0.01 | yes |

### NH₃

| Started | Ended | Energy (eV) | E_slab (eV) | Adsorption energy (eV) | Its bonds (Å) | Closest contacts (Å) | Height (Å) | Face's largest move (Å) | Counts |
| --- | --- | --- | --- | --- | --- | --- | --- | --- | --- |
| whole | whole | −646.6824 | −624.7536 | −1.152 | N–H 1.01, N–H 1.01, N–H 1.06 | H–O 1.60, N–O 2.06 | −0.09 | 0.12 | yes |
| whole | whole | −646.6814 | −624.7536 | −1.151 | N–H 1.01, N–H 1.01, N–H 1.06 | H–O 1.60, N–O 2.07 | −0.09 | 0.12 | yes |
| whole | whole | −646.6627 | −624.7536 | −1.132 | N–H 1.01, N–H 1.01, N–H 1.03 | H–O 2.13, N–Ta 2.36 | −0.25 | 0.28 | yes |
| whole | whole | −646.6626 | −624.7536 | −1.132 | N–H 1.01, N–H 1.01, N–H 1.03 | H–O 2.12, N–Ta 2.36 | −0.25 | 0.28 | yes |
| whole | whole | −646.6616 | −624.7536 | −1.131 | N–H 1.01, N–H 1.02, N–H 1.03 | H–O 1.90, N–O 2.08 | −0.16 | 0.20 | yes |
| whole | whole | −646.6613 | −624.7536 | −1.131 | N–H 1.01, N–H 1.02, N–H 1.03 | H–O 1.92, N–O 2.08 | −0.17 | 0.19 | yes |
| whole | whole | −646.6613 | −624.7536 | −1.131 | N–H 1.01, N–H 1.02, N–H 1.03 | H–O 1.90, N–O 2.08 | −0.15 | 0.19 | yes |
| whole | whole | −646.6608 | −624.7536 | −1.130 | N–H 1.01, N–H 1.02, N–H 1.03 | H–O 1.93, N–O 2.07 | −0.16 | 0.19 | yes |
| whole | whole | −646.5100 | −624.7536 | −0.980 | N–H 1.01, N–H 1.01, N–H 1.03 | H–O 1.86, N–O 2.07 | 0.34 | 0.21 | yes |
| whole | whole | −645.9850 | −624.7536 | −0.455 | N–H 1.01, N–H 1.01, N–H 1.02 | H–O 1.90, N–O 2.92 | 1.20 | 0.05 | yes |
| whole | whole | −645.9757 | −624.7536 | −0.445 | N–H 1.01, N–H 1.01, N–H 1.02 | H–O 1.92, N–O 2.90 | 1.25 | 0.05 | yes |
| whole | whole | −645.8688 | −624.7536 | −0.338 | N–H 1.01, N–H 1.01, N–H 1.02 | H–O 2.03, N–O 3.01 | 1.43 | 0.04 | yes |
| whole | whole | −645.8475 | −624.7536 | −0.317 | N–H 1.01, N–H 1.01, N–H 1.01 | H–O 2.84, N–Se 2.95 | 1.76 | 0.04 | yes |
| whole | whole | −645.6323 | −624.7536 | −0.102 | N–H 1.01, N–H 1.01, N–H 1.01 | H–O 2.69, N–O 3.20 | 3.28 | 0.02 | yes |

For the most strongly bound try, NH₃, E = −646.6824 − (−624.7536) − (−20.7768) = −1.152 eV. The whole search took 11 minutes on a machine with 60 CPU cores.

## Result

| Molecule | PET-MAD (eV) | Closest contacts (Å) |
| --- | --- | --- |
| NH₃ | −1.15 | H–O 1.60, N–O 2.06 |
| H₂O, split | −1.13 | H–O 0.96, O–O 1.50 |
| H₂O | −0.85 | O–Ta 2.33, H–O 2.35 |
| CO₂ | −0.44 | O–O 2.65, C–O 2.70 |
| CO | −0.42 | C–O 2.42, O–O 2.75 |

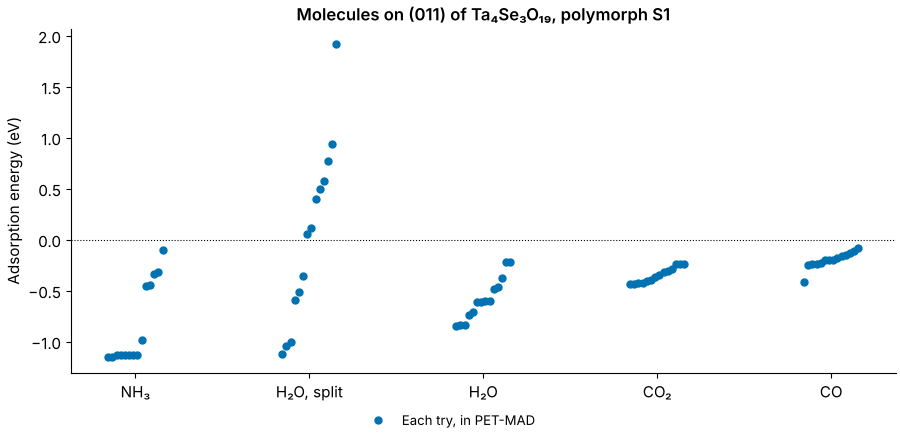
The adsorption energy at the end of each try that counts. Below zero the molecule is bound.

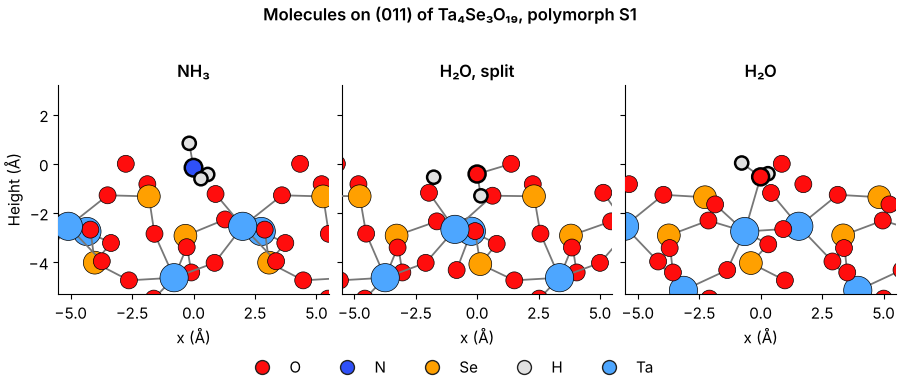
The geometries of the most strongly bound molecules in PET-MAD, seen along y, with a slice of the slab 7.2 Å deep. The molecule's atoms have heavy outlines and are drawn in front, and heights are from the face's outermost atom, which can lie outside the slice.

## Limits

These are static energies at 0 K for one molecule in each cell, with no zero-point energy or entropy. No barrier to splitting was calculated, and a search from random starts can miss the lowest site. Molecules with a spin, such as O₂, were left out, as PET-MAD has none. CO₂ was only started straight, and its lowest try stayed nearly so. Bent and bonded to the face, it might bind far more strongly. Spin–orbit coupling is left out, though it is strong in Ta. No try has a value in DFT, so these have no error bar.

## Warnings and later runs

These are from the report's output for this calculation, and apply here too.

PET-MAD usually overbinds CO₂. On other faces, DFT bound it more weakly in 95% of 257 checks, by a median of 0.15 eV, or 28%.
